# The statistical mechanics of Ce3Tl2Zn2O9

The nominal charges in Ce3Tl2Zn2O9 are Ce +4, Tl +1, Zn +2 and O -2. This works out the orderings within each of its polymorphs, which polymorph is lowest at each temperature, and whether it would split into other compounds. These energies come from a learned interatomic potential, not from DFT, and are for static structures at zero pressure. Heights are in meV per atom above the lowest state that the search found. A structure is given by its space group, its conventional cell in Å and degrees, and one atom of each site, with its Wyckoff position and fractional coordinates. Wave vectors and meshes refer to the primitive cell that was calculated, which isn't always the one printed. An atom's neighbours are those within 1.2 times the distance of its nearest, with each distance scaled by the two atoms' covalent radii, and any within the sum of those radii.

## Exchanges

The energy in eV to exchange two atoms and relax, from the cheapest to the dearest exchange tried:
In S1, in a cell of 64 atoms: Zn with Ce, 2.21 to 2.94; Zn with Tl, 0.99 to 3.30; Ce with Tl, 3.36 to 4.71.
In S3, in a cell of 64 atoms: Zn with Ce, 2.24 to 3.93; Zn with Tl, 1.54 to 3.21; Ce with Tl, 2.80 to 4.66.
In S4, in a cell of 64 atoms: Zn with Ce, 2.21 to 3.36; Zn with Tl, 1.07 to 3.40; Ce with Tl, 3.17 to 4.62.
In S5, in a cell of 64 atoms: Zn with Ce, 1.88 to 3.28; Zn with Tl, 0.20 to 3.10; Ce with Tl, 2.83 to 4.28.
In S6, in a cell of 64 atoms: Zn with Ce, 1.78 to 3.12; Zn with Tl, 0.68 to 3.03; Ce with Tl, 3.32 to 5.00.
In S7, in a cell of 64 atoms: Zn with Ce, 2.21 to 2.83; Zn with Tl, 1.07 to 3.63; Ce with Tl, 3.12 to 5.33.
In S8, in a cell of 64 atoms: Zn with Ce, 2.05 to 2.83; Zn with Tl, 0.58 to 3.03; Ce with Tl, 3.30 to 4.20.
In S22, in a cell of 64 atoms: Zn with Ce, 2.31 to 3.69; Zn with Tl, 0.73 to 3.06; Ce with Tl, 2.79 to 4.73.
In S27, in a cell of 64 atoms: Zn with Ce, 1.72 to 3.84; Zn with Tl, 0.50 to 3.25; Ce with Tl, 3.43 to 5.15.
In S33, in a cell of 64 atoms: Zn with Ce, 1.42 to 2.72; Zn with Tl, 0.52 to 3.45; Ce with Tl, 2.41 to 4.26.
In S40, in a cell of 64 atoms: Zn with Ce, 1.26 to 3.15; Zn with Tl, 0.95 to 3.55; Ce with Tl, 2.52 to 4.75.
In S44, in a cell of 64 atoms: Zn with Ce, 1.96 to 3.12; Zn with Tl, 1.32 to 3.45; Ce with Tl, 3.43 to 5.33.

## Framework F1

Framework F1 was taken from state S8. In its cell of 64 atoms, Zn and Tl share sites, which gives 12870 arrangements. With the shared sites taken as alike it has space group P1, and 1 symmetry operations map the cell on itself. 1249 distinct ones were relaxed. A lattice cluster expansion proposed most of them, by importance sampling, but every energy is the potential's own. In 874 the atoms left the framework as they relaxed.

At 300 K, kT = 0.02585 eV. For F1, the 10 largest terms g exp(−ΔE/kT), with ΔE in eV for the cell of 64 atoms above its lowest ordering, and g the number of arrangements that an ordering stands for:
1 × exp(−0.0000/0.02585) = 1
1 × exp(−0.2445/0.02585) = 7.815e-05
1 × exp(−0.2456/0.02585) = 7.474e-05
1 × exp(−0.4148/0.02585) = 1.074e-07
1.42 × exp(−0.4554/0.02585) = 3.174e-08
1.957 × exp(−0.4854/0.02585) = 1.373e-08
1 × exp(−0.5130/0.02585) = 2.414e-09
1 × exp(−0.5141/0.02585) = 2.308e-09
1 × exp(−0.5859/0.02585) = 1.439e-10
1 × exp(−0.5928/0.02585) = 1.101e-10
The other 1239 orderings add 4.073e-12.
Z = 1, so F = −kT ln Z = 0.0000 eV for the cell, or 0.00 meV/atom. The mean ΔE is 0.0000 eV, so S = ln Z + ⟨ΔE⟩/kT = 0.000 + 0.001 = 0.002 k for the cell, against ln 12870 = 9.462 k for a random arrangement.

At 900 K, kT = 0.07756 eV. For F1, the 10 largest terms g exp(−ΔE/kT), with ΔE in eV for the cell of 64 atoms above its lowest ordering, and g the number of arrangements that an ordering stands for:
1 × exp(−0.0000/0.07756) = 1
1 × exp(−0.2445/0.07756) = 0.04275
1 × exp(−0.2456/0.07756) = 0.04212
1 × exp(−0.4148/0.07756) = 0.004753
1.42 × exp(−0.4554/0.07756) = 0.004
1.957 × exp(−0.4854/0.07756) = 0.003747
1 × exp(−0.5130/0.07756) = 0.001341
1 × exp(−0.5141/0.07756) = 0.001322
1 × exp(−0.5859/0.07756) = 0.000524
1 × exp(−0.5928/0.07756) = 0.0004793
The other 1239 orderings add 0.0003997.
Z = 1.101, so F = −kT ln Z = -0.0075 eV for the cell, or -0.12 meV/atom. The mean ΔE is 0.0260 eV, so S = ln Z + ⟨ΔE⟩/kT = 0.097 + 0.336 = 0.432 k for the cell, against ln 12870 = 9.462 k for a random arrangement.

For F1 against temperature: the mean energy and the free energy of the arrangements (meV/atom above the lowest state, without vibrations), their entropy and heat capacity (k per atom), the lowest ordering's share, and the Warren–Cowley parameters of nearest shared sites (Zn-Tl), which are negative where unlike neighbours are commoner than by chance. Where the atoms' sizes differ much, that shell can miss the longer bonds, and since the parameters are normalised by the overall composition they can then pass their usual bounds. An ordering's symmetry copies count as arrangements here. A random arrangement's entropy is 0.148 k per atom.
100 K: E +2.2, F +2.2, S 0.000, C 0.000, lowest 100%, α -0.09
200 K: E +2.2, F +2.2, S 0.000, C 0.000, lowest 100%, α -0.09
300 K: E +2.2, F +2.2, S 0.000, C 0.000, lowest 100%, α -0.09
450 K: E +2.2, F +2.2, S 0.000, C 0.002, lowest 100%, α -0.09
600 K: E +2.2, F +2.1, S 0.002, C 0.007, lowest 98%, α -0.09
750 K: E +2.4, F +2.1, S 0.004, C 0.013, lowest 95%, α -0.09
900 K: E +2.6, F +2.0, S 0.007, C 0.019, lowest 91%, α -0.10
1050 K: E +2.9, F +1.9, S 0.010, C 0.025, lowest 85%, α -0.10; 1.6% rests on samples worth 2 independent ones
1200 K: E +3.2, F +1.8, S 0.014, C 0.030, lowest 79%, α -0.10; 2.8% rests on samples worth 2 independent ones
1500 K: E +4.1, F +1.3, S 0.021, C 0.037, lowest 66%, α -0.10; 6.0% rests on samples worth 2 independent ones
1800 K: E +5.1, F +0.7, S 0.029, C 0.042, lowest 54%, α -0.11; 9.4% rests on samples worth 2 independent ones

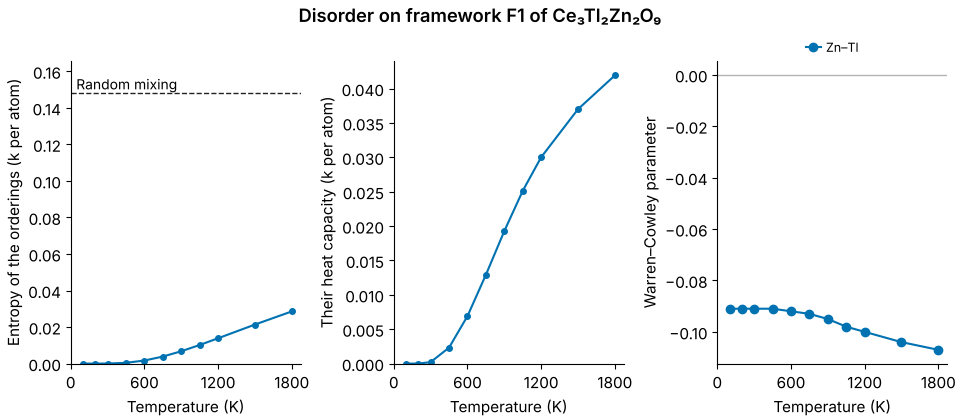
The orderings of framework F1 in equilibrium, without vibrations. Their entropy is 0.000 k per atom at 300 K and 0.007 at 900 K, against 0.148 for random mixing. A negative Warren–Cowley parameter means that unlike neighbours are commoner than by chance.

The lowest ordering of F1:
P1; a 7.639, b 7.793, c 15.977, α 84.2, β 83.9, γ 89.8
Ce 0.166 0.380 0.492
Ce 0.166 0.880 0.492
Ce 0.459 0.675 0.324
Ce 0.872 0.604 0.666
Ce 0.389 0.599 0.660
Ce 0.461 0.155 0.318
Ce 0.666 0.879 0.492
Ce 0.666 0.380 0.492
Ce 0.944 0.160 0.324
Ce 0.378 0.100 0.658
Ce 0.873 0.084 0.660
Ce 0.955 0.659 0.326
Tl 0.499 0.184 0.089
Tl 0.294 0.557 0.941
Tl 0.834 0.574 0.894
Tl 0.537 0.731 0.064
Tl 0.548 0.306 0.839
Tl 0.784 0.453 0.145
Tl 0.040 0.202 0.042
Tl 0.797 0.028 0.920
Zn 0.234 0.897 0.186
Zn 0.763 0.931 0.191
Zn 0.099 0.862 0.797
Zn 0.136 0.288 0.808
Zn 0.571 0.828 0.793
Zn 0.031 0.786 0.047
Zn 0.197 0.471 0.176
Zn 0.302 0.972 0.937
O 0.531 0.867 0.913
O 0.361 0.342 0.732
O 0.457 0.934 0.232
O 0.342 0.282 0.209
O 0.802 0.892 0.071
O 0.439 0.896 0.404
O 0.230 0.949 0.066
O 0.330 0.822 0.739
O 0.186 0.143 0.397
O 0.185 0.648 0.414
O 0.147 0.615 0.586
O 0.401 0.867 0.573
O 0.993 0.478 0.774
O 0.397 0.363 0.566
O 0.972 0.416 0.252
O 0.931 0.892 0.411
O 0.645 0.611 0.578
O 0.104 0.810 0.918
O 0.611 0.599 0.747
O 0.875 0.825 0.752
O 0.003 0.937 0.244
O 0.724 0.688 0.247
O 0.442 0.402 0.391
O 0.236 0.656 0.245
O 0.106 0.551 0.071
O 0.609 0.071 0.736
O 0.687 0.644 0.412
O 0.688 0.148 0.406
O 0.893 0.863 0.580
O 0.891 0.357 0.593
O 0.646 0.115 0.571
O 0.148 0.112 0.569
O 0.935 0.396 0.418
O 0.722 0.159 0.237
O 0.097 0.103 0.738
O 0.228 0.207 0.912
Ce has 7 or 8 O at 2.18–2.51 Å; Tl has 1 to 4 O at 2.34–2.89 Å (uncounted ones from 2.83); Zn has 4 or 5 O at 1.91–2.35 Å (uncounted ones from 2.36).
Volume 14.70 Å³/atom. Energy +2.2 meV/atom.

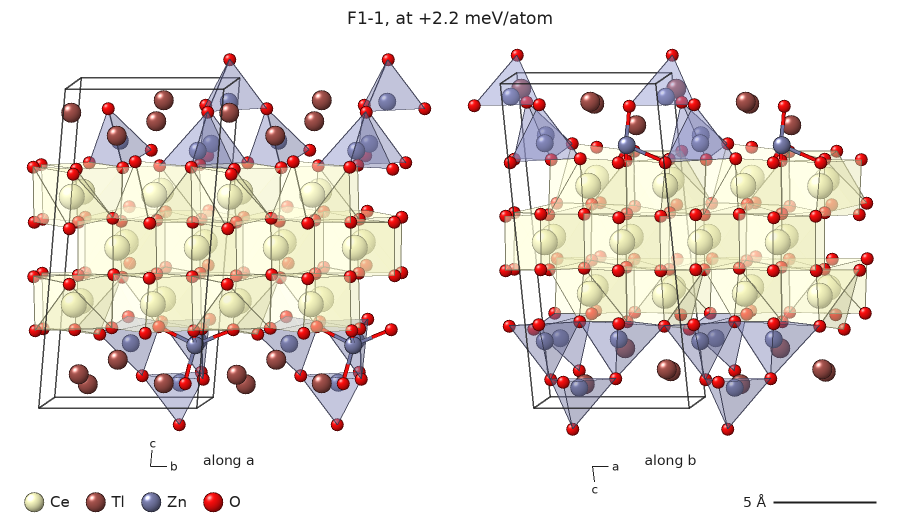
F1-1, at +2.2 meV/atom, seen along a (left) and along b (right), with its conventional cell outlined. Polyhedra are drawn round Ce and Zn where four to nine neighbours enclose it, and the bonds of Tl are left out.

The special quasirandom structure of F1, relaxed:
P1; a 7.642, b 7.735, c 16.826, α 87.5, β 86.9, γ 89.8
Ce 0.149 0.368 0.495
Ce 0.149 0.872 0.498
Ce 0.424 0.650 0.340
Ce 0.873 0.605 0.659
Ce 0.398 0.612 0.649
Ce 0.422 0.120 0.337
Ce 0.661 0.874 0.495
Ce 0.658 0.367 0.491
Ce 0.924 0.134 0.330
Ce 0.383 0.103 0.651
Ce 0.884 0.095 0.661
Ce 0.926 0.638 0.334
Tl 0.634 0.206 0.092
Tl 0.204 0.896 0.180
Tl 0.133 0.812 0.816
Tl 0.796 0.570 0.864
Tl 0.081 0.712 0.018
Tl 0.216 0.413 0.180
Tl 0.080 0.159 0.052
Tl 0.831 0.120 0.894
Zn 0.684 0.855 0.200
Zn 0.386 0.420 0.966
Zn 0.557 0.807 0.008
Zn 0.152 0.309 0.792
Zn 0.602 0.883 0.786
Zn 0.529 0.343 0.782
Zn 0.723 0.399 0.211
Zn 0.364 0.068 0.921
O 0.577 0.929 0.900
O 0.334 0.359 0.707
O 0.455 0.894 0.258
O 0.187 0.137 0.264
O 0.674 0.918 0.087
O 0.411 0.878 0.417
O 0.395 0.195 0.020
O 0.393 0.853 0.726
O 0.160 0.129 0.424
O 0.160 0.625 0.428
O 0.142 0.617 0.594
O 0.396 0.864 0.571
O 0.958 0.445 0.760
O 0.401 0.367 0.558
O 0.950 0.398 0.256
O 0.920 0.878 0.416
O 0.647 0.615 0.577
O 0.124 0.980 0.941
O 0.616 0.564 0.742
O 0.838 0.836 0.737
O 0.897 0.890 0.259
O 0.655 0.612 0.252
O 0.417 0.381 0.396
O 0.189 0.652 0.269
O 0.383 0.641 0.000
O 0.637 0.138 0.741
O 0.667 0.633 0.417
O 0.667 0.122 0.420
O 0.894 0.867 0.578
O 0.890 0.358 0.582
O 0.641 0.109 0.579
O 0.145 0.112 0.582
O 0.911 0.378 0.416
O 0.659 0.182 0.262
O 0.101 0.086 0.745
O 0.344 0.307 0.868
Ce has 7 or 8 O at 2.19–2.61 Å; Tl has 2 to 4 O at 2.24–2.68 Å; Zn has 3 or 4 O at 1.82–2.10 Å.
Volume 15.50 Å³/atom. Energy +46.1 meV/atom.

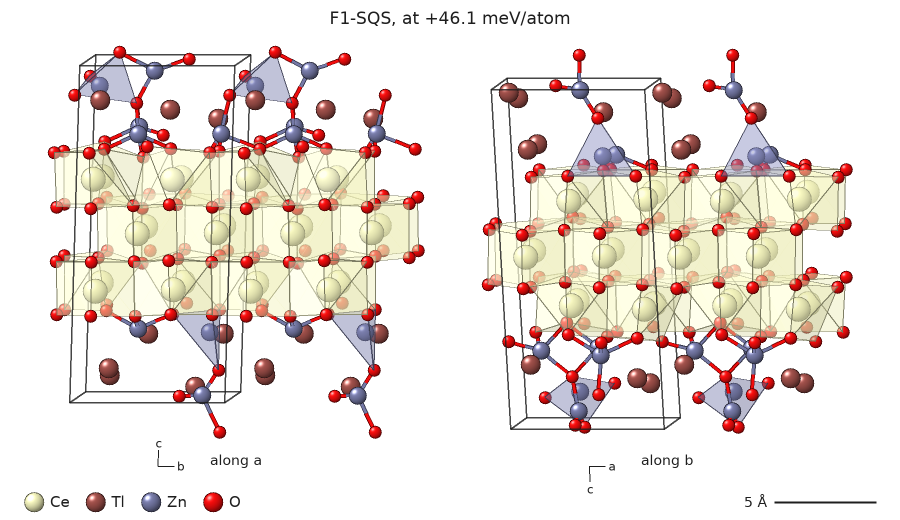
F1-SQS, at +46.1 meV/atom, seen along a (left) and along b (right), with its conventional cell outlined. Polyhedra are drawn round Ce and Zn where four to nine neighbours enclose it, and the bonds of Tl are left out.

## Competing phases

101 phases of these elements were relaxed in the same potential. They are known or predicted structures, some with an element swapped. The lowest mixture of them with the composition Ce3Tl2Zn2O9, by shares of the atoms, with formation energies in eV per atom:
0.5625 of CeO2 (Fm-3m), -3.7781
0.1875 of Tl2O (R-3m), -0.5693
0.2500 of ZnO (P63mc), -1.7720
The mixture's formation energy is -2.6749 and that of the lowest state of Ce3Tl2Zn2O9 is -2.5673 eV per atom, so the crystal lies 107.6 meV/atom above the mixture at 0 K, without zero-point energy. At 0 K in this potential, Ce3Tl2Zn2O9 is unstable against decomposition into CeO2, Tl2O and ZnO. A competing phase that the list lacks would raise that height.

Other phases, with the space group that each started in, its formation energy in eV per atom and its height in meV per atom above that mixture's plane, which isn't unique, as the mixture has fewer phases than elements:
Tl (P63/mmc) 0.000, 0
Tl (Im-3m) 0.000, 0
Tl (Fm-3m) 0.002, +2
Tl (P63/mmc) 0.003, +3
ZnO (F-43m) -1.757, +15
ZnO (P42/mnm) -1.739, +33
Tl4O (P-3m1) -0.294, +47
ZnO (P63/mmc) -1.716, +56
Tl4O3 (P21/m) -0.671, +61
Ce17O32 (P-1) -3.764, +98
Ce7O13 (R3) -3.764, +118
Ce13O24 (P1) -3.768, +122
Ce11O20 (P-1) -3.768, +144
Ce5O9 (P-1) -3.769, +157
Ce9O16 (P-1) -3.765, +179
Ce5O9 (I-4) -3.739, +187
TlO (Aem2) -0.667, +187
Tl2O3 (Ia-3) -0.791, +234
Tl2ZnO4 (Fd-3m) -1.000, +238
Ce7O12 (R-3) -3.751, +245
Tl2O3 (R-3c) -0.774, +251
Tl2O3 (Pbca) -0.771, +254
Ce16O27 (P1) -3.749, +270
Ce2O3 (P-3m1) -3.729, +463
Ce2O3 (Ia-3) -3.726, +466
Ce2O3 (C2/m) -3.721, +471
CeTlO (P4/nmm) -2.277, +932
Ce2TlO2 (I4/mmm) -2.638, +1213
CeTl3 (Pm-3m) -0.464, +1516
CeTl3 (P63/mmc) -0.419, +1561
CeO (Fm-3m) -3.120, +1694
O2 (C2/m) 0.000, +1708
O2 (P41212) 0.003, +1711
TlZn13 (Fm-3c) 0.014, +1719
TlZn11 (I41/amd) 0.036, +1719
TlZn12 (I4/mmm) 0.064, +1758
Zn (P63/mmc) 0.000, +1836
Zn (R-3m) 0.007, +1843
Zn (Fm-3m) 0.026, +1862
Ce3Tl7 (Cmmm) -0.471, +1904
CeTl2Zn2 (I4/mmm) -0.298, +2020
CeZn13 (Fm-3c) -0.195, +2076
CeZn12 (I4/mmm) -0.201, +2103
CeZn11 (I41/amd) -0.234, +2109
CeZn11 (Pm-3m) -0.212, +2131
Ce2Zn17 (R-3m) -0.269, +2207
Ce2Zn17 (P63/mmc) -0.268, +2208
CeTl2 (P6/mmm) -0.407, +2232
Ce3Zn22 (I41/amd) -0.284, +2281
CeZn7 (Immm) -0.222, +2374
Ce3Tl5 (Cmcm) -0.551, +2418
CeZn5 (P6/mmm) -0.307, +2543
CeZn5 (P63/mmc) -0.285, +2565
Ce4O3 (Pm-3m) -2.660, +2596
Ce13Zn58 (P63/mmc) -0.311, +2638
CeZn4 (Cmcm) -0.308, +2744
CeZn4 (I4/mmm) -0.305, +2747
CeTlZn (P63mc) -0.494, +2757
CeTlZn (P63/mmc) -0.461, +2790
Ce6Zn23 (Fm-3m) -0.293, +2801
Ce3Zn11 (Immm) -0.325, +2814
Ce2Zn7 (P-3m1) -0.281, +2907
CeZn3 (Cmcm) -0.334, +3022
CeZn3 (Pnma) -0.334, +3022
CeZn3 (Fm-3m) -0.277, +3080
Ce3Zn8 (Immm) -0.301, +3194
CeTl (P4/mmm) -0.545, +3414
CeTl (Pm-3m) -0.542, +3418
CeTl (Cmcm) -0.517, +3442
CeTl (Pbcm) -0.511, +3448
CeZn2 (Imma) -0.349, +3514
CeZn2 (P6/mmm) -0.329, +3534
Ce3TlO (Pm-3m) -1.554, +3538
CeZn2 (Fd-3m) -0.319, +3544
Ce2TlZn (Fm-3m) -0.413, +4005
Ce19Tl13 (P4/m) -0.423, +4278
Ce3Tl2 (P42/mnm) -0.437, +4314
Ce5Tl3 (I4/mcm) -0.458, +4491
Ce5Tl3 (P63/mcm) -0.414, +4534
CeZn (Pm-3m) -0.285, +4592
CeZn (Pmma) -0.285, +4592
CeZn (C2/m) -0.250, +4627
Ce2Tl (P63/mmc) -0.395, +4884
Ce3Tl (Pm-3m) -0.322, +5616
Ce3Tl (I4/mmm) -0.302, +5637
Ce3Tl (Cmcm) -0.293, +5646
Ce2Zn (I4/mcm) -0.155, +5736
Ce2Zn (C2/c) -0.133, +5758
Ce3Zn (Cmcm) -0.084, +6314
Ce3Zn (I4/mmm) -0.074, +6324
Ce7Tl (Fm-3m) -0.121, +6807
Ce5Zn (C2/m) -0.030, +6874
Ce (C2/m) 0.000, +7918
Ce (Fm-3m) 0.000, +7918
Ce (P63/mmc) 0.003, +7921

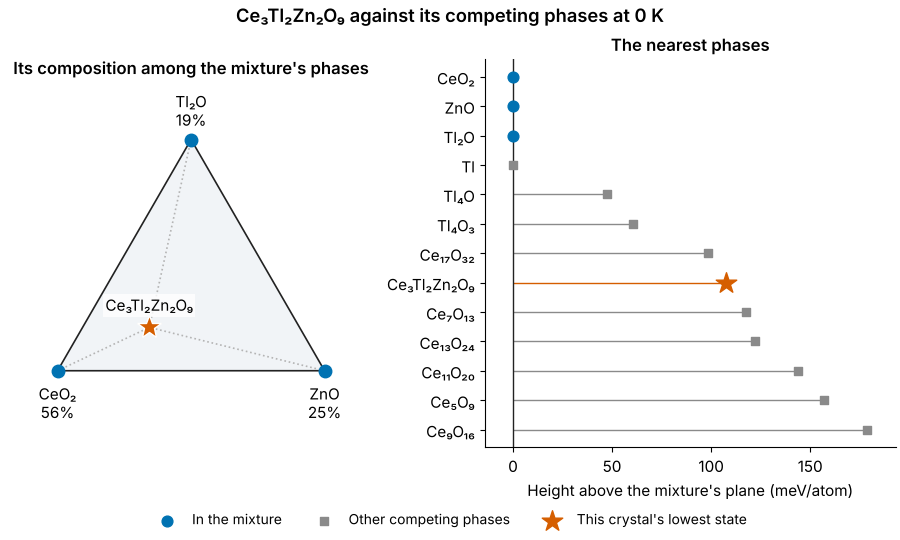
At 0 K the lowest state of Ce3Tl2Zn2O9 lies 107.6 meV/atom above the lowest mixture of the competing phases that were tried, which by shares of the atoms is 56% CeO2, 25% ZnO and 19% Tl2O. On the right, the lowest form of each nearby phase is set against a plane through the mixture's energies. With fewer phases than elements that plane isn't unique, so the other phases' heights depend on its choice.

## The polymorphs against temperature

A polymorph is one ordered structure, or one framework with all its orderings, and states of nearly the same structure count as one. Its free energy is its static energy, with the free energy of its own orderings if it has any, plus harmonic vibrations, which for a framework are interpolated between those of up to three orderings. The symmetry copies of a framework's lowest ordering don't count as entropy in it, though some may remain where its symmetry wasn't found. Polymorphs don't mix: at each temperature the crystal takes the one of lowest free energy. The harmonic estimate flatters floppy frameworks, above all when hot, and knows nothing of melting. Orderings are worked out for only a few frameworks at most, so any other polymorph has no entropy of mixing, and its free energy is an upper bound.

The polymorphs in order of free energy at 300 K, with the space group (at a tolerance of its own, so it can differ from the other tables') and the volume in Å³/atom of the lowest state, and the energy in meV per atom above the products: static, and then the free energy at 100, 300, 600 and 900 K:
S1, P1, 14.96: +107.6; +105.8, +103.8, +100.3, +96.6 (orderings of one framework, which takes in F1)
S27, P1, 15.04: +116.6; +114.5, +112.1, +108.1, +103.9
S33, P1, 14.69: +117.3; +114.7, +112.2, +107.7, +103.0
S40, P1, 14.66: +117.7; +115.1, +112.5, +108.0, +103.3
S22, P1, 15.17: +116.4; +114.7, +112.9, +109.7, +106.5
S44, P1, 15.05: +118.3; +116.4, +114.2, +110.4, +106.6
S45, P1, 15.11: +118.4; +116.5, +114.6, +111.3, +107.8
S60, P1, 15.04: +119.8; +118.0, +115.7, +111.8, +107.9
S84, P1, 14.65: +121.8; +119.1, +116.3, +111.5, +106.5
S63, P1, 15.22: +120.3; +118.4, +116.5, +113.2, +109.8
S67, P1, 15.05: +121.0; +119.0, +116.8, +113.0, +109.1
S66, P1, 15.04: +120.9; +119.0, +117.0, +113.4, +109.7
S102, P1, 14.61: +122.5; +119.9, +117.5, +113.1, +108.6
S122, P1, 14.60: +123.7; +120.7, +117.8, +112.7, +107.4
S147, P1, 14.76: +125.1; +122.0, +118.7, +113.0, +107.2
S167, P1, 14.64: +126.3; +123.1, +119.8, +114.0, +108.2

Would Ce3Tl2Zn2O9 split into other compounds? At each temperature in K, its lowest polymorph, that polymorph's free energy in meV per atom above the products', so that it splits where this is positive, and the reaction:
0 (static): S1, +107.6; Ce3Tl2Zn2O9 → 3 CeO2 + Tl2O + 2 ZnO
100: S1, +105.8; Ce3Tl2Zn2O9 → 3 CeO2 + Tl2O + 2 ZnO
200: S1, +104.9; Ce3Tl2Zn2O9 → 3 CeO2 + Tl2O + 2 ZnO
300: S1, +103.8; Ce3Tl2Zn2O9 → 3 CeO2 + Tl2O + 2 ZnO
450: S1, +102.1; Ce3Tl2Zn2O9 → 3 CeO2 + Tl2O + 2 ZnO
600: S1, +100.3; Ce3Tl2Zn2O9 → 3 CeO2 + Tl2O + 2 ZnO
750: S1, +98.6; Ce3Tl2Zn2O9 → 3 CeO2 + Tl2O + 2 ZnO
900: S1, +96.6; Ce3Tl2Zn2O9 → 3 CeO2 + Tl2O + 2 ZnO

In this potential, at 100, 200, 300, 450, 600, 750 and 900 K Ce3Tl2Zn2O9 is unstable, and would split into CeO2, Tl2O and ZnO. The products are the lowest mixture of the competing phases at each temperature, as ordered harmonic solids or ideal gases at 1 bar. There are no liquids, so a temperature at which a gas appears is rough. They form no solid solutions, which flatters a hot crystal. Nothing here says how fast it would split.

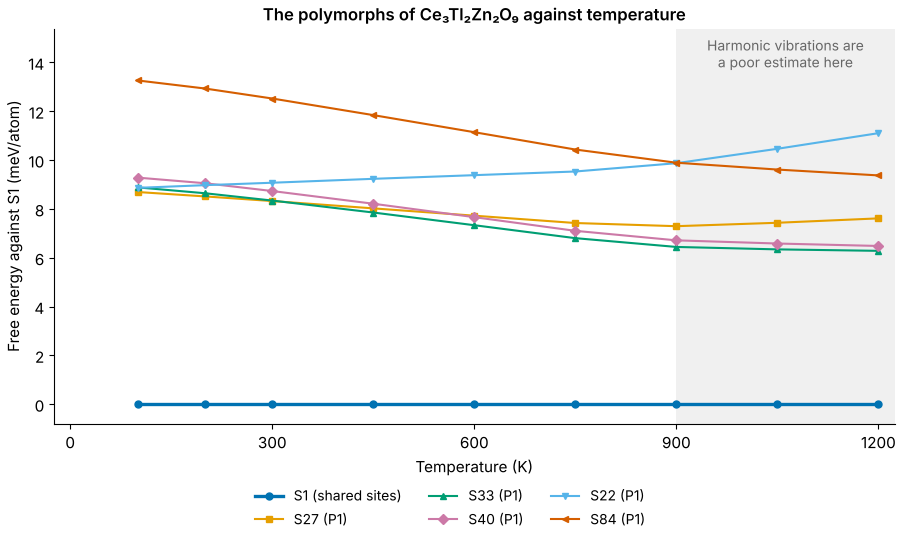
The free energies of the 6 polymorphs that come nearest to the lowest at some temperature up to 900 K, each with harmonic vibrations and any orderings of its own. The lowest is S1 from 100 to 900 K. The next is S27 at 300 K, 8.3 meV/atom higher, and S33 at 900 K, 6.4 meV/atom higher.

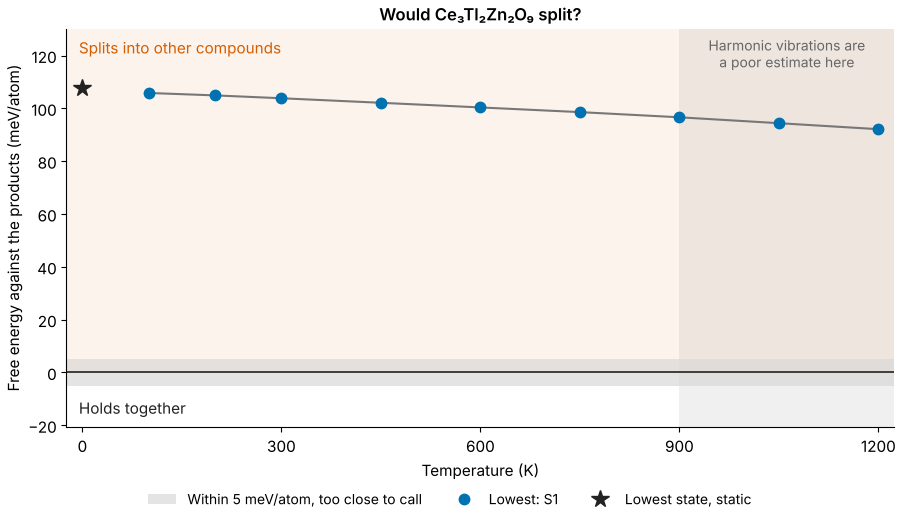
The free energy of the lowest polymorph against the lowest products at each temperature, in the learned potential with harmonic vibrations on both sides. It lies at +103.8 meV/atom at 300 K and +96.6 at 900 K. The products are CeO2, Tl2O and ZnO at 300 K, and the same at 900 K. They form no solid solutions, and nothing is allowed to melt.
